# Absorption with the atoms in motion: KSe5Br3N4O3, polymorph S44

The nominal charges in KSe5Br3N4O3 are K +1, Se +4, Br -1, N -3 and O -2.

## Absorption with the atoms in motion, of KSe5Br3N4O3 in polymorph S44

Structure: S44 (P1), 32 atoms

Displacing a supercell's atoms lets light drive transitions that the static crystal forbids, by momentum or by symmetry, and it shifts and smears the allowed ones. So the independent-particle spectrum of the main supercell of 96 atoms, from the calculation of the gap against temperature, is compared at rest and as displaced for 300 K. Each is VASP's, in r²SCAN+rVV10 at the held density, on a 3×2×3 mesh of 9 distinct wave vectors, with Gaussians of 0.1 eV. It is used up to 5.37 eV, within which the empty bands cover every transition. The density comes from one wave vector and the mesh need not have the crystal's symmetry, so directions that should be alike can differ a little.

### At rest

The least gap on the mesh is 1.3702 eV. VASP printed these diagonal components:

```
  frequency dependent IMAGINARY DIELECTRIC FUNCTION (independent particle, no local field effects) density-density
     E(ev)      X         Y         Z
    0.500000    0.000000    0.000000    0.000000
    0.600000    0.000000    0.000000    0.000000
    0.700000    0.000000    0.000000    0.000000
    0.800000    0.000000    0.000000    0.000000
    0.900000    0.000000    0.000000    0.000000
    1.000000    0.000000    0.000000    0.000000
    1.100000    0.000000    0.000037    0.000008
    1.200000    0.000042    0.003491    0.000789
    1.300000    0.002326    0.045447    0.010795
    1.400000    0.052750    0.110502    0.039058
    1.500000    0.283323    0.163989    0.104849
    1.600000    0.513709    0.289919    0.125001
    1.700000    0.793039    0.719606    0.150098
    1.800000    0.752067    0.880645    0.219791
    1.900000    0.669108    0.978907    0.252852
    2.000000    0.420525    0.642694    0.212462
    2.100000    0.541960    0.905852    0.540924
    2.200000    0.842202    1.022371    0.819898
    2.300000    0.900826    0.889433    0.779420
    2.400000    1.277592    0.987304    1.191623
    2.500000    1.632131    1.131751    1.308173
    2.600000    2.248873    1.459642    1.295414
    2.700000    2.583930    1.638450    1.837004
    2.800000    4.156991    1.668420    2.651035
    2.900000    6.214341    1.638065    3.375471
    3.000000    6.142622    1.944085    3.456015
    3.100000    5.364557    2.152794    2.496459
    3.200000    4.043858    2.163755    1.730392
    3.300000    4.004186    2.941195    1.751899
    3.400000    3.617788    3.305322    1.936952
    3.500000    3.528986    3.478284    2.143129
    3.600000    4.490161    3.942327    2.609192
    3.700000    4.870700    3.988481    2.669328
    3.800000    4.507587    3.435262    2.262285
    3.900000    4.770828    2.681992    2.291024
    4.000000    5.165349    3.087899    2.897268
    4.100000    4.802189    3.918038    3.206281
    4.200000    5.141095    4.290548    3.218521
    4.300000    5.066157    4.068771    2.652714
    4.400000    4.461803    3.863146    2.807134
    4.500000    4.383825    3.816896    2.871727
    4.600000    4.496590    3.691582    2.572753
    4.700000    4.246923    3.337071    2.327841
    4.800000    3.732423    3.523700    2.426593
    4.900000    3.577900    3.093214    2.419061
    5.000000    3.581125    2.494969    2.137762
    5.100000    3.390956    2.247117    1.776682
    5.200000    3.007905    2.131913    1.835024
    5.300000    2.331555    1.805998    1.695050
```

### At 300 K, snapshot 2

The least gap on the mesh is 1.1094 eV. VASP printed these diagonal components:

```
  frequency dependent IMAGINARY DIELECTRIC FUNCTION (independent particle, no local field effects) density-density
     E(ev)      X         Y         Z
    0.500000    0.000000    0.000000    0.000000
    0.600000    0.000000    0.000000    0.000000
    0.700000    0.000000    0.000000    0.000000
    0.800000    0.000000    0.000001    0.000002
    0.900000    0.000168    0.000267    0.000480
    1.000000    0.011831    0.008082    0.014466
    1.100000    0.130328    0.045927    0.080454
    1.200000    0.235351    0.092747    0.116762
    1.300000    0.200265    0.148941    0.076171
    1.400000    0.612447    0.227231    0.057661
    1.500000    0.977238    0.328552    0.104458
    1.600000    1.022673    0.557977    0.195667
    1.700000    1.176644    0.862059    0.470446
    1.800000    1.286078    0.902212    0.616852
    1.900000    1.444347    0.959193    0.413268
    2.000000    1.506351    1.113309    0.443587
    2.100000    1.677259    1.161944    0.789545
    2.200000    1.466784    1.222125    1.165347
    2.300000    1.608084    1.121892    1.176624
    2.400000    2.477611    1.201876    1.467809
    2.500000    3.019049    1.335025    1.910615
    2.600000    3.226641    1.542316    1.979183
    2.700000    4.243401    1.908319    2.167435
    2.800000    5.165661    2.128596    2.494998
    2.900000    4.885788    2.189005    2.251622
    3.000000    5.237025    2.370117    2.382495
    3.100000    4.664945    2.539308    2.568637
    3.200000    3.737479    2.416058    2.577513
    3.300000    3.593410    2.686445    2.458707
    3.400000    3.755059    2.975755    2.368665
    3.500000    3.978941    2.872929    2.462510
    3.600000    4.224644    2.912831    2.695960
    3.700000    4.554672    3.246200    3.075100
    3.800000    4.522982    3.349775    3.020771
    3.900000    4.659369    3.258519    2.750814
    4.000000    4.553447    3.434767    2.922141
    4.100000    4.655961    3.441647    3.039518
    4.200000    4.768025    3.150221    2.801867
    4.300000    4.529996    3.192721    2.863013
    4.400000    4.557731    3.421487    3.243314
    4.500000    4.361935    3.374230    3.380999
    4.600000    3.936626    3.058767    3.093614
    4.700000    3.754320    2.629975    2.888871
    4.800000    3.707279    2.444586    2.935358
    4.900000    3.448556    2.412611    2.892022
    5.000000    3.141323    2.370251    2.762308
    5.100000    2.876656    2.211434    2.594581
    5.200000    2.730093    2.048819    2.561196
    5.300000    2.666302    1.931084    2.338518
```

### At 300 K, snapshot 4

The least gap on the mesh is 1.2135 eV. VASP printed these diagonal components:

```
  frequency dependent IMAGINARY DIELECTRIC FUNCTION (independent particle, no local field effects) density-density
     E(ev)      X         Y         Z
    0.500000    0.000000    0.000000    0.000000
    0.600000    0.000000    0.000000    0.000000
    0.700000    0.000000    0.000000    0.000000
    0.800000    0.000000    0.000000    0.000000
    0.900000    0.000001    0.000000    0.000000
    1.000000    0.000337    0.000063    0.000026
    1.100000    0.015843    0.003657    0.001589
    1.200000    0.137511    0.036006    0.018030
    1.300000    0.254513    0.079536    0.041237
    1.400000    0.263805    0.253109    0.075108
    1.500000    0.600566    0.682602    0.179102
    1.600000    0.643145    0.486309    0.188189
    1.700000    0.709510    0.420563    0.301203
    1.800000    0.975335    0.802465    0.442303
    1.900000    1.362077    1.554147    0.695588
    2.000000    1.232407    1.706749    0.874245
    2.100000    1.320166    1.458220    1.057355
    2.200000    1.509765    1.198101    1.257899
    2.300000    1.645542    1.277629    1.821757
    2.400000    1.865058    1.482621    2.746245
    2.500000    1.931943    1.574250    2.524497
    2.600000    2.039043    1.467577    2.498300
    2.700000    2.513859    1.407276    2.679018
    2.800000    2.929390    1.536956    2.717798
    2.900000    2.675760    1.788132    2.694000
    3.000000    3.212417    2.449872    3.361136
    3.100000    4.413516    3.069617    3.716433
    3.200000    4.982475    2.949604    3.320495
    3.300000    4.125946    2.499874    2.844282
    3.400000    3.533558    2.237869    2.503025
    3.500000    3.682184    2.243008    2.502894
    3.600000    4.105601    2.458950    2.718634
    3.700000    4.235918    2.526878    2.732790
    3.800000    4.005371    2.805318    2.630108
    3.900000    4.036604    3.157289    2.574623
    4.000000    3.941556    3.073007    2.420842
    4.100000    4.038561    3.081664    2.465912
    4.200000    3.896617    3.335564    2.769675
    4.300000    3.657840    3.320802    2.808870
    4.400000    3.681668    3.163366    2.709091
    4.500000    4.054288    3.002457    2.652089
    4.600000    4.167015    2.865947    2.702319
    4.700000    3.937149    2.688272    2.833277
    4.800000    3.670657    2.355495    2.822627
    4.900000    3.376486    2.266925    2.628851
    5.000000    3.320580    2.272480    2.386082
    5.100000    3.247933    2.227836    2.198707
    5.200000    2.948909    2.118484    2.030337
    5.300000    3.038662    2.031164    2.027740
```

### At 300 K, snapshot 6

The least gap on the mesh is 1.0318 eV. VASP printed these diagonal components:

```
  frequency dependent IMAGINARY DIELECTRIC FUNCTION (independent particle, no local field effects) density-density
     E(ev)      X         Y         Z
    0.500000    0.000000    0.000000    0.000000
    0.600000    0.000000    0.000000    0.000000
    0.700000    0.000001    0.000000    0.000001
    0.800000    0.000220    0.000023    0.000250
    0.900000    0.011219    0.001271    0.012872
    1.000000    0.089845    0.014823    0.096084
    1.100000    0.213859    0.091072    0.131753
    1.200000    0.366196    0.260845    0.135799
    1.300000    0.523102    0.501281    0.256911
    1.400000    1.064284    1.707498    0.429711
    1.500000    1.466437    2.738940    0.602327
    1.600000    1.195508    1.998199    0.574217
    1.700000    1.042157    1.640994    0.688273
    1.800000    0.882003    1.267877    0.615226
    1.900000    0.947344    1.217814    0.587056
    2.000000    1.074396    0.964855    0.741266
    2.100000    1.171656    0.996689    1.015299
    2.200000    1.301502    1.093972    1.170795
    2.300000    1.778611    1.154655    1.432554
    2.400000    2.582850    1.149554    1.590808
    2.500000    3.266194    1.156246    2.002738
    2.600000    3.376153    1.337873    2.296665
    2.700000    3.289411    1.755028    2.754773
    2.800000    3.540686    2.181966    3.046591
    2.900000    3.591473    2.527316    2.440987
    3.000000    3.602515    2.666389    2.185492
    3.100000    3.800946    2.961766    2.325127
    3.200000    3.768956    3.357623    2.298277
    3.300000    4.452492    3.551760    2.431217
    3.400000    5.171774    3.631455    2.372547
    3.500000    4.749998    3.334212    2.144680
    3.600000    4.723947    2.919787    2.224808
    3.700000    5.472771    2.930584    2.336955
    3.800000    5.413848    3.105873    2.573997
    3.900000    4.382521    3.280932    2.655117
    4.000000    3.750756    3.315337    2.701043
    4.100000    3.598555    3.207800    2.598872
    4.200000    3.742875    3.119139    2.558528
    4.300000    4.066384    3.043931    2.785778
    4.400000    3.921222    3.105848    2.932760
    4.500000    3.669967    3.100344    3.159716
    4.600000    3.798642    3.042901    3.135085
    4.700000    3.710122    2.941483    3.189054
    4.800000    3.167757    2.627516    3.236189
    4.900000    3.042955    2.485730    3.136559
    5.000000    2.895387    2.282780    2.714605
    5.100000    2.547418    1.822882    2.304854
    5.200000    2.503729    1.628772    2.150561
    5.300000    2.370320    1.605601    2.019974
```

### At 300 K, snapshot 8

The least gap on the mesh is 0.9873 eV. VASP printed these diagonal components:

```
  frequency dependent IMAGINARY DIELECTRIC FUNCTION (independent particle, no local field effects) density-density
     E(ev)      X         Y         Z
    0.500000    0.000000    0.000000    0.000000
    0.600000    0.000000    0.000000    0.000000
    0.700000    0.000009    0.000007    0.000001
    0.800000    0.001027    0.000899    0.000131
    0.900000    0.017903    0.016390    0.003635
    1.000000    0.062165    0.063776    0.022156
    1.100000    0.155939    0.156643    0.057430
    1.200000    0.368827    0.394491    0.166296
    1.300000    0.691395    0.772778    0.288703
    1.400000    0.571837    0.678866    0.244028
    1.500000    0.302886    0.529812    0.110133
    1.600000    0.268368    0.639784    0.137012
    1.700000    0.293408    0.568860    0.238762
    1.800000    0.474640    0.666512    0.369803
    1.900000    0.780053    1.319552    0.622971
    2.000000    1.002808    1.403714    0.764087
    2.100000    0.977449    0.995076    0.630741
    2.200000    1.006703    0.888865    0.612953
    2.300000    1.218301    0.985578    1.129800
    2.400000    1.508130    1.102250    1.402078
    2.500000    2.043429    1.331348    1.613225
    2.600000    2.819406    1.593788    1.790870
    2.700000    2.814123    1.500178    1.722070
    2.800000    2.904769    1.420042    1.895644
    2.900000    3.652236    1.564051    2.359033
    3.000000    3.475065    2.010196    2.651078
    3.100000    3.121052    2.061674    2.785849
    3.200000    3.665387    2.113285    2.699973
    3.300000    3.958712    2.286601    2.424339
    3.400000    4.496322    2.545699    2.268070
    3.500000    4.795680    2.881608    2.371959
    3.600000    4.430587    3.035495    2.596563
    3.700000    4.732092    3.017169    2.919514
    3.800000    5.007987    3.361049    3.153915
    3.900000    4.729294    3.495549    2.999087
    4.000000    4.409552    3.182688    2.686489
    4.100000    4.244139    3.015118    2.515263
    4.200000    4.117655    2.944539    2.537243
    4.300000    4.112151    3.022274    2.469122
    4.400000    4.356909    3.197570    2.524493
    4.500000    4.531543    3.193187    2.578641
    4.600000    4.244921    3.220334    2.659414
    4.700000    3.659746    3.298693    2.772651
    4.800000    3.550181    3.194876    2.815604
    4.900000    3.339529    2.959603    2.766872
    5.000000    3.092667    2.619946    2.768146
    5.100000    2.909621    2.208227    2.585337
    5.200000    2.682043    2.048014    2.522852
    5.300000    2.409327    2.020669    2.352348
```

### The onset and the weight

VASP's data file has the same curves more finely. Averaged over the three directions, over steps of 0.02 eV, and over each pair of arrangements, they are:

```
E (eV), at rest, snapshots 2 and 4, snapshots 6 and 8
0.76 0.0000 0.0000 0.0001
0.78 0.0000 0.0000 0.0002
0.80 0.0000 0.0000 0.0004
0.82 0.0000 0.0000 0.0010
0.84 0.0000 0.0000 0.0019
0.86 0.0000 0.0000 0.0036
0.88 0.0000 0.0001 0.0064
0.90 0.0000 0.0002 0.0107
0.92 0.0000 0.0004 0.0167
0.94 0.0000 0.0008 0.0247
0.96 0.0000 0.0017 0.0345
0.98 0.0000 0.0032 0.0458
1.00 0.0000 0.0059 0.0582
1.02 0.0000 0.0100 0.0712
1.04 0.0000 0.0160 0.0848
1.06 0.0000 0.0242 0.0993
1.08 0.0000 0.0344 0.1156
1.10 0.0000 0.0464 0.1347
1.12 0.0000 0.0594 0.1570
1.14 0.0001 0.0726 0.1831
1.16 0.0003 0.0852 0.2128
1.18 0.0007 0.0964 0.2459
1.20 0.0015 0.1060 0.2823
1.22 0.0029 0.1137 0.3220
1.24 0.0052 0.1198 0.3648
1.26 0.0086 0.1246 0.4103
1.28 0.0135 0.1287 0.4576
1.30 0.0196 0.1336 0.5057
1.32 0.0269 0.1414 0.5548
1.34 0.0350 0.1547 0.6057
1.36 0.0442 0.1762 0.6602
1.38 0.0548 0.2075 0.7196
1.40 0.0677 0.2487 0.7827
1.42 0.0840 0.2978 0.8454
1.44 0.1045 0.3504 0.9007
1.46 0.1289 0.4013 0.9408
1.48 0.1561 0.4451 0.9601
1.50 0.1840 0.4780 0.9572
1.52 0.2104 0.4984 0.9356
1.54 0.2346 0.5080 0.9021
1.56 0.2572 0.5107 0.8647
1.58 0.2812 0.5117 0.8303
1.60 0.3101 0.5161 0.8027
1.62 0.3474 0.5280 0.7832
1.64 0.3941 0.5493 0.7705
1.66 0.4481 0.5795 0.7620
1.68 0.5037 0.6165 0.7544
1.70 0.5534 0.6567 0.7452
1.72 0.5909 0.6967 0.7335
1.74 0.6127 0.7341 0.7205
1.76 0.6204 0.7686 0.7096
1.78 0.6197 0.8021 0.7058
1.80 0.6178 0.8379 0.7136
1.82 0.6203 0.8787 0.7357
1.84 0.6282 0.9255 0.7716
1.86 0.6377 0.9764 0.8171
1.88 0.6416 1.0266 0.8662
1.90 0.6325 1.0708 0.9119
1.92 0.6063 1.1044 0.9489
1.94 0.5640 1.1260 0.9744
1.96 0.5124 1.1371 0.9885
1.98 0.4626 1.1421 0.9932
2.00 0.4268 1.1464 0.9917
2.02 0.4162 1.1547 0.9867
2.04 0.4373 1.1696 0.9806
2.06 0.4906 1.1913 0.9745
2.08 0.5697 1.2174 0.9690
2.10 0.6628 1.2439 0.9646
2.12 0.7548 1.2670 0.9624
2.14 0.8309 1.2841 0.9638
2.16 0.8807 1.2946 0.9712
2.18 0.9003 1.3000 0.9870
2.20 0.8938 1.3035 1.0132
2.22 0.8712 1.3094 1.0510
2.24 0.8456 1.3225 1.0997
2.26 0.8298 1.3471 1.1572
2.28 0.8327 1.3867 1.2197
2.30 0.8579 1.4430 1.2831
2.32 0.9034 1.5155 1.3438
2.34 0.9632 1.6011 1.4003
2.36 1.0292 1.6943 1.4528
2.38 1.0937 1.7875 1.5037
2.40 1.1516 1.8726 1.5562
2.42 1.2011 1.9426 1.6135
2.44 1.2432 1.9937 1.6774
2.46 1.2808 2.0257 1.7482
2.48 1.3177 2.0421 1.8241
2.50 1.3578 2.0490 1.9021
2.52 1.4045 2.0530 1.9784
2.54 1.4603 2.0595 2.0491
2.56 1.5250 2.0726 2.1110
2.58 1.5958 2.0943 2.1621
2.60 1.6677 2.1262 2.2018
2.62 1.7365 2.1700 2.2310
2.64 1.8008 2.2275 2.2522
2.66 1.8643 2.3003 2.2691
2.68 1.9347 2.3880 2.2858
2.70 2.0213 2.4868 2.3063
2.72 2.1321 2.5889 2.3333
2.74 2.2707 2.6836 2.3674
2.76 2.4363 2.7596 2.4078
2.78 2.6238 2.8085 2.4523
2.80 2.8258 2.8272 2.4982
2.82 3.0336 2.8190 2.5433
2.84 3.2379 2.7936 2.5858
2.86 3.4297 2.7644 2.6246
2.88 3.6000 2.7456 2.6591
2.90 3.7403 2.7493 2.6889
2.92 3.8434 2.7829 2.7137
2.94 3.9044 2.8480 2.7333
2.96 3.9220 2.9405 2.7478
2.98 3.9001 3.0514 2.7579
3.00 3.8462 3.1684 2.7651
3.02 3.7701 3.2788 2.7720
3.04 3.6796 3.3715 2.7815
3.06 3.5785 3.4392 2.7961
3.08 3.4654 3.4794 2.8168
3.10 3.3368 3.4941 2.8429
3.12 3.1912 3.4875 2.8723
3.14 3.0337 3.4645 2.9022
3.16 2.8777 3.4291 2.9309
3.18 2.7428 3.3838 2.9577
3.20 2.6496 3.3302 2.9840
3.22 2.6125 3.2705 3.0122
3.24 2.6341 3.2076 3.0449
3.26 2.7038 3.1452 3.0844
3.28 2.8002 3.0869 3.1313
3.30 2.8977 3.0353 3.1844
3.32 2.9734 2.9914 3.2406
3.34 3.0138 2.9554 3.2957
3.36 3.0169 2.9274 3.3453
3.38 2.9917 2.9076 3.3854
3.40 2.9537 2.8962 3.4135
3.42 2.9202 2.8934 3.4282
3.44 2.9060 2.8989 3.4300
3.46 2.9209 2.9118 3.4206
3.48 2.9697 2.9314 3.4026
3.50 3.0520 2.9575 3.3796
3.52 3.1630 2.9904 3.3557
3.54 3.2937 3.0303 3.3346
3.56 3.4320 3.0773 3.3200
3.58 3.5644 3.1301 3.3151
3.60 3.6789 3.1861 3.3228
3.62 3.7675 3.2420 3.3453
3.64 3.8271 3.2938 3.3835
3.66 3.8582 3.3380 3.4361
3.68 3.8626 3.3720 3.4996
3.70 3.8412 3.3945 3.5681
3.72 3.7941 3.4059 3.6346
3.74 3.7213 3.4079 3.6923
3.76 3.6260 3.4035 3.7357
3.78 3.5157 3.3961 3.7614
3.80 3.4025 3.3893 3.7683
3.82 3.3015 3.3856 3.7571
3.84 3.2275 3.3866 3.7301
3.86 3.1920 3.3918 3.6907
3.88 3.2001 3.3992 3.6428
3.90 3.2500 3.4060 3.5904
3.92 3.3326 3.4092 3.5366
3.94 3.4340 3.4075 3.4840
3.96 3.5391 3.4018 3.4335
3.98 3.6354 3.3951 3.3858
4.00 3.7157 3.3914 3.3412
4.02 3.7790 3.3939 3.3004
4.04 3.8294 3.4037 3.2646
4.06 3.8745 3.4193 3.2352
4.08 3.9217 3.4372 3.2127
4.10 3.9760 3.4536 3.1970
4.12 4.0378 3.4653 3.1865
4.14 4.1021 3.4708 3.1795
4.16 4.1599 3.4701 3.1745
4.18 4.2005 3.4639 3.1711
4.20 4.2147 3.4535 3.1703
4.22 4.1984 3.4400 3.1741
4.24 4.1532 3.4251 3.1843
4.26 4.0862 3.4110 3.2013
4.28 4.0081 3.4005 3.2241
4.30 3.9298 3.3960 3.2499
4.32 3.8597 3.3992 3.2754
4.34 3.8027 3.4097 3.2979
4.36 3.7601 3.4259 3.3159
4.38 3.7304 3.4446 3.3294
4.40 3.7112 3.4626 3.3397
4.42 3.7001 3.4769 3.3480
4.44 3.6948 3.4858 3.3555
4.46 3.6932 3.4881 3.3623
4.48 3.6927 3.4832 3.3681
4.50 3.6905 3.4705 3.3721
4.52 3.6841 3.4498 3.3735
4.54 3.6716 3.4213 3.3718
4.56 3.6517 3.3861 3.3672
4.58 3.6236 3.3462 3.3598
4.60 3.5864 3.3041 3.3501
4.62 3.5392 3.2623 3.3383
4.64 3.4827 3.2227 3.3242
4.66 3.4205 3.1861 3.3072
4.68 3.3586 3.1527 3.2865
4.70 3.3049 3.1221 3.2617
4.72 3.2658 3.0938 3.2328
4.74 3.2435 3.0671 3.2007
4.76 3.2349 3.0414 3.1667
4.78 3.2324 3.0157 3.1323
4.80 3.2269 2.9892 3.0988
4.82 3.2110 2.9612 3.0671
4.84 3.1812 2.9313 3.0375
4.86 3.1385 2.9001 3.0097
4.88 3.0865 2.8685 2.9828
4.90 3.0300 2.8377 2.9550
4.92 2.9724 2.8087 2.9243
4.94 2.9152 2.7820 2.8881
4.96 2.8579 2.7571 2.8440
4.98 2.7991 2.7331 2.7907
5.00 2.7378 2.7088 2.7285
5.02 2.6746 2.6830 2.6593
5.04 2.6124 2.6551 2.5871
5.06 2.5553 2.6250 2.5165
5.08 2.5079 2.5929 2.4520
5.10 2.4723 2.5595 2.3971
5.12 2.4470 2.5254 2.3532
5.14 2.4269 2.4916 2.3199
5.16 2.4042 2.4597 2.2949
5.18 2.3715 2.4309 2.2748
5.20 2.3239 2.4066 2.2559
5.22 2.2607 2.3874 2.2353
5.24 2.1849 2.3728 2.2117
5.26 2.1026 2.3614 2.1850
5.28 2.0205 2.3509 2.1570
5.30 1.9449 2.3387 2.1299
5.32 1.8807 2.3222 2.1055
5.34 1.8307 2.2996 2.0847
```

Each is summed from zero, a row standing for 0.01 eV on either side, and the table gives the photon energy by which the area reaches each value. Areas are used since the mesh leaves spikes in the curve itself.

| Area under ε₂ from zero (eV) | Reached at rest by (eV) | At 300 K, snapshots 2 and 4 (eV) | At 300 K, snapshots 6 and 8 (eV) | Shift (meV) |
| --- | --- | --- | --- | --- |
| 0.01 | 1.455 | 1.198 | 1.077 | −318 ± 60 |
| 0.03 | 1.559 | 1.352 | 1.189 | −288 ± 82 |
| 0.1 | 1.728 | 1.546 | 1.350 | −280 ± 98 |
| 0.3 | 2.083 | 1.846 | 1.583 | −369 ± 132 |
| 1 | 2.681 | 2.393 | 2.338 | −316 ± 27 |
| 3 | 3.326 | 3.150 | 3.187 | −158 ± 18 |

The area in each window, in eV, shows how the motion changes the absorption there.

| Window (eV) | At rest | At 300 K |
| --- | --- | --- |
| 0.5 to 1.0 | 0.0000 | 0.0018 ± 0.0017 |
| 1.0 to 1.5 | 0.0169 | 0.1496 ± 0.0729 |
| 1.5 to 2.0 | 0.2443 | 0.4023 ± 0.0120 |
| 2.0 to 2.5 | 0.4430 | 0.6846 ± 0.0616 |
| 2.5 to 3.0 | 1.2903 | 1.2404 ± 0.0346 |
| 3.0 to 3.5 | 1.5218 | 1.5683 ± 0.0173 |
| 3.5 to 4.0 | 1.7569 | 1.7090 ± 0.0527 |
| 4.0 to 4.5 | 1.9564 | 1.6749 ± 0.0454 |
| 4.5 to 5.0 | 1.6387 | 1.5545 ± 0.0199 |

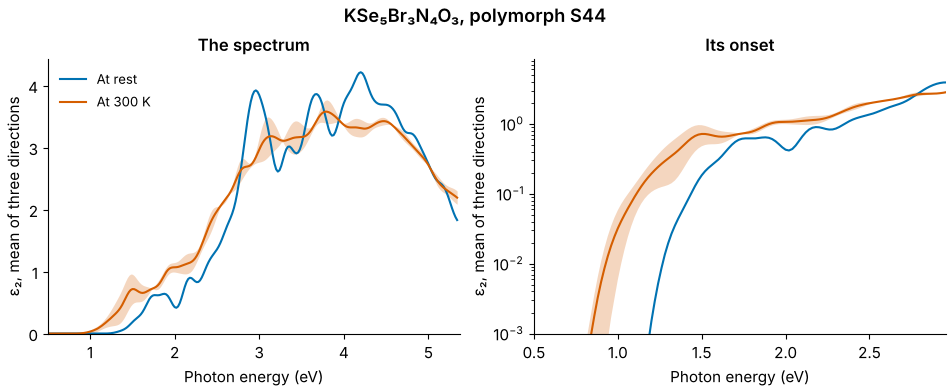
The imaginary part of the permittivity in a supercell of 96 atoms of PET-MAD's structure, at rest and displaced as at 300 K, on a linear and a logarithmic scale. The shading spans the two pairs of arrangements. Both curves have the same Gaussian smearing of 0.1 eV.

### Limits

Both curves are for PET-MAD's version of the structure, and not DFT's. At rest its gap is 1.34 eV where DFT's structure has 1.40 eV, and DFT's root mean square force on it is 0.29 eV/Å. So its band edges and its spectrum at rest differ from the polymorph's own, which no bar covers.

The mesh's least gap at rest is 1.37 eV, against 1.34 eV at the wave vectors where the gap's shift is followed. A mesh this coarse can leave false peaks in either curve, and no finer one was tried.

The smallest areas can follow the smearing's tail and each arrangement's outermost levels, whose least gaps on the mesh are 1.11, 1.21, 1.03 and 0.99 eV. Those depend on the supercell's size, so these shifts aren't the gap's.

Electrons and holes don't interact, the gap is that of r²SCAN+rVV10, and spin–orbit coupling, thermal expansion and polar waves longer than the supercell are left out.

The bars are half the difference between two pairs of arrangements, and at least one in the last digit. They cover sampling alone, and two pairs can agree by chance.

The arrangements are snapshots of classical dynamics in PET-MAD, with no zero-point motion. The farthest that an atom lies from its site in each is 2.16, 2.88, 2.34 and 2.81 Å.

### Wall time and hardware

VASP, r²SCAN+rVV10, self-consistent density and optical spectrum of a supercell of 96 atoms: 35 min of wall time in one run, on 60 virtual x86-64 CPUs of shared hosts, with one rank on each or on every other one
VASP, r²SCAN+rVV10, self-consistent density and optical spectrum of a supercell of 96 atoms: a median of 81.5 min of wall time each (78 to 83 over 4 runs, to the nearest minute), on 16 virtual x86-64 CPUs of shared hosts
